# Band edges against the vacuum: K8MnZn2Co2Cu2PtF24, polymorph S1179

The nominal charges in K8MnZn2Co2Cu2PtF24 are K +1, Mn +2, Zn +2, Co +2, Cu +2, Pt +2 and F -1.

## Set-up

The slabs are cut from polymorph S1179, in its state S1200, as DFT relaxed it. Some spins start up and the others down. No other order or filling of the orbitals was tried in the slabs. U is 2.1 eV on Mn, 2.8 eV on Co and 3.3 eV on Cu, as calculated for this crystal. The crystal's cell and atoms were relaxed without U, and are kept. The slabs are those of the surface energies, with the same indices.

A crystal's levels have no zero of their own, so a slab ties them to the vacuum. A thin slab's own levels are moved by its faces and by confinement, so the crystal's edges are carried into it instead, by the potential at the cores of the atoms in its middle. The ionisation energy runs from the valence top to the vacuum, and the electron affinity from the conduction bottom. Both depend on the face, through its dipole.

## The crystal

In r²SCAN+rVV10+U on a 4×3×3 mesh, VASP printed the potential at each atom's core, and the levels at the k-points of the two edges:

```
 average (electrostatic) potential at core
       1-118.5993       2-118.7322       3-119.2188       4-118.8477       5-119.4491
       6-118.3448       7-118.4482       8-118.5916       9-118.9073      10-118.9661
      11-118.7004      12-119.0732      13-118.4020      14-118.7295      15-118.8181
      16-119.1064      17-119.4507      18-118.9929      19-118.5401      20-118.6111
      21-118.3633      22-119.0142      23-118.7085      24-118.7343      25 -82.0586
      26 -82.0704      27 -82.0818      28 -82.0806      29 -82.0549      30 -82.0657
      31 -82.0836      32 -82.0967      33 -93.9322      34 -92.1481      35 -92.0496
      36 -99.4368      37 -99.6033      38 -68.8887      39 -69.1972      40 -97.6056

 spin component 1
 k-point    16 :       0.0000   -0.3333    0.3333
  band No.  band energies     occupation 
    187       2.0926      1.00000
    188       3.1686      1.00000
    189       3.3401      1.00000
    190       4.4304      0.00000
    191       5.1523      0.00000
    192       5.3867      0.00000

 spin component 1
 k-point     1 :       0.0000    0.0000    0.0000
  band No.  band energies     occupation 
    187       2.0893      1.00000
    188       3.0811      1.00000
    189       3.3266      1.00000
    190       4.3713      0.00000
    191       5.1355      0.00000
    192       5.3257      0.00000
```

The highest filled level is 3.340 eV and the lowest empty one 4.371, on the crystal's own zero. The gap on this mesh is 1.031 eV.

## The (001) face

The slab has 80 atoms in 2 repeats of the crystal, and as cut is 14.4 Å thick. No thicker one was run in DFT.

This is VASP's electrostatic energy of an electron, averaged over planes, on the slab's own zero. Each pair is a height above the slab's middle in Å and the energy in eV.

```
−14.48 2.980; −13.98 2.981; −13.48 2.982; −12.98 2.984; −12.48 2.985; −11.98 2.987; −11.48 2.989; −10.98 2.990; −10.48 2.991; −9.98 2.991; −9.48 2.988; −8.98 2.970; −8.48 2.868; −7.98 2.190; −7.48 −3.134; −6.98 −10.552; −6.48 −2.329; −5.98 0.694; −5.48 −5.827; −4.98 −11.742; −4.48 −0.494; −3.98 1.696; −3.48 −4.238; −2.98 −9.983; −2.48 −1.025; −1.98 1.747; −1.48 −3.333; −0.98 −13.303; −0.48 −1.929; 0.02 1.935; 0.52 −1.763; 1.02 −10.055; 1.52 −2.462; 2.02 2.244; 2.52 −1.000; 3.02 −11.592; 3.52 −3.089; 4.02 2.591; 4.52 0.593; 5.02 −8.810; 5.52 −4.786; 6.02 1.783; 6.52 1.035; 7.02 −9.330; 7.52 −8.468; 8.02 2.151; 8.52 4.716; 9.02 5.216; 9.52 5.316; 10.02 5.336; 10.52 5.337; 11.02 5.335; 11.52 5.332; 12.02 5.329; 12.52 5.326; 13.02 5.323; 13.52 5.321; 14.02 5.320; 14.52 5.319
```

The vacuum level, read 1.5 Å from the cell's edge, is 2.982 eV below the slab and 5.322 above it. It changes by 0.003 eV over the next 0.7 Å inward.

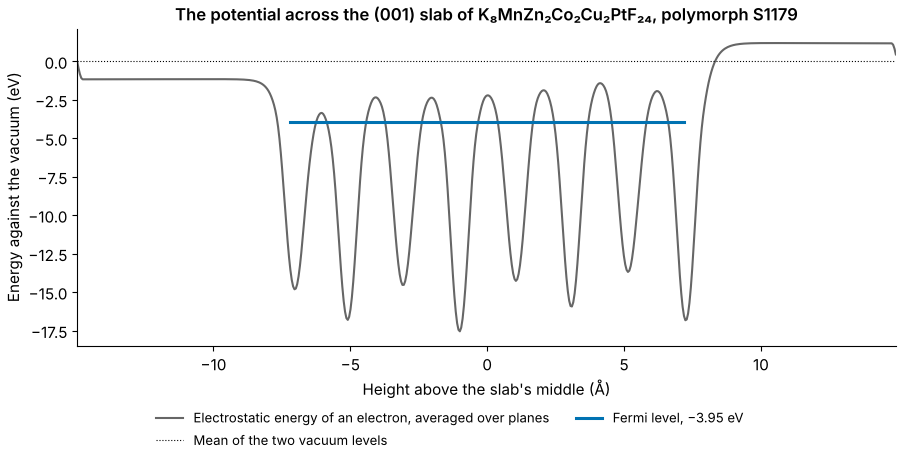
The potential across the (001) slab in r²SCAN+rVV10+U, with its Fermi level. The step at the cell's edge is the dipole correction.

At each point of the relaxation the driver returned the mean vacuum level and the held cores' mean potential, in eV.

| Point | Vacuum | Cores | Difference |
| --- | --- | --- | --- |
| 1 | 4.103 | −108.918 | 113.021 |
| 2 | 4.152 | −108.924 | 113.076 |

```
 E-fermi :   0.2041     XC(G=0):  -6.0498     alpha+bet : -9.3402
```

The slab's Fermi level is 0.204 eV, so its work function is 2.78 and 5.12 eV below and above. The crystal has a gap and this slab has none, so the face's own states hold the Fermi level, and it gives no band edges.

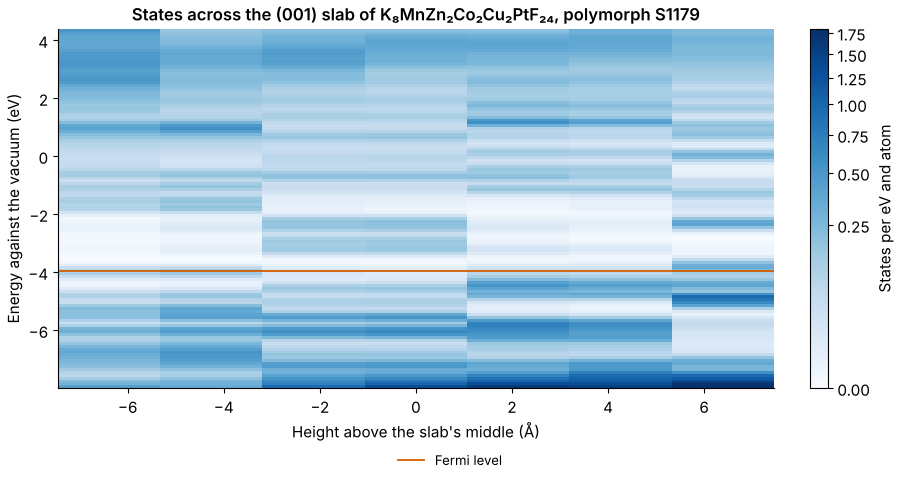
The density of states in slices across the (001) slab in r²SCAN+rVV10+U, counting only what lies within the atoms' spheres, with each atom shared between its two nearest slices. It comes from a 3×3×1 mesh with each level broadened by a Gaussian of 0.1 eV, so edges are blurred and a wide band can show false dips. The colour scale is stretched at its low end, so that faint states show.

## Limits

The faces are clean and in vacuum. Water, adsorbates or another termination add dipoles, which would move these levels. Spin–orbit coupling is left out, and would move an edge that lies on a heavy element. An edge that lies in a shell with a U moves with that U, whose own error isn't in the bar, and multiplets are left out. (001) gives no band edges, since its slab has no gap, so the face's own states set the potential inside it.

With the slabs' settings the crystal itself has forces of up to 1.02 eV/Å, so it is far from rest under U. No error bar covers that.
